# Band edges against the vacuum: TiBe2Se3O10, polymorph S1

The nominal charges in TiBe2Se3O10 are Ti +4, Be +2, Se +4 and O -2.

## Set-up

The slabs are cut from polymorph S1, as DFT relaxed it. The slabs are those of the surface energies, with the same indices.

A crystal's levels have no zero of their own, so a slab ties them to the vacuum. A thin slab's own levels are moved by its faces and by confinement, so the crystal's edges are carried into it instead, by the potential at the cores of the atoms in its middle. The ionisation energy runs from the valence top to the vacuum, and the electron affinity from the conduction bottom. Both depend on the face, through its dipole.

## The crystal

In r²SCAN+rVV10 on a 6×4×4 mesh, VASP printed the potential at each atom's core, and the levels at the k-points of the two edges:

```
 average (electrostatic) potential at core
       1 -35.7250       2 -36.3060       3-121.3209       4-121.6697       5-121.7553
       6-121.2365       7-121.8110       8-121.4309       9-121.3239      10-120.7278
      11-121.3147      12-121.4411      13-107.1202      14 -62.5184      15 -62.4023
      16 -62.6527

 k-point    33 :       0.0000   -0.2500    0.2500
  band No.  band energies     occupation 
     45       0.7900      2.00000
     46       1.0179      2.00000
     47       1.2649      2.00000
     48       5.1191      0.00000
     49       5.4942      0.00000
     50       5.7958      0.00000

 k-point    39 :       0.0000    0.0000    0.5000
  band No.  band energies     occupation 
     45       0.7688      2.00000
     46       0.9817      2.00000
     47       1.2270      2.00000
     48       5.1047      0.00000
     49       5.4810      0.00000
     50       5.7535      0.00000
```

The highest filled level is 1.265 eV and the lowest empty one 5.105, on the crystal's own zero. The band structure of this state, which has more k-points and is given with its DFT results, found its top 0.000 eV above the mesh's, so at 1.265 eV, and a gap of 3.840.

## The (010) face

The slab has 48 atoms in 3 repeats of the crystal, and as cut is 17.6 Å thick. No thicker one was run in DFT.

This is VASP's electrostatic energy of an electron, averaged over planes, on the slab's own zero. Each pair is a height above the slab's middle in Å and the energy in eV.

```
−15.65 5.160; −15.15 5.160; −14.65 5.160; −14.15 5.161; −13.65 5.161; −13.15 5.161; −12.65 5.162; −12.15 5.162; −11.65 5.161; −11.15 5.155; −10.65 5.126; −10.15 4.979; −9.65 4.265; −9.15 1.414; −8.65 −2.271; −8.15 −4.930; −7.65 −6.922; −7.15 −6.164; −6.65 −5.738; −6.15 −5.205; −5.65 1.496; −5.15 0.916; −4.65 −0.909; −4.15 −2.692; −3.65 −3.665; −3.15 −0.129; −2.65 −1.460; −2.15 −4.835; −1.65 −4.645; −1.15 −8.193; −0.65 −6.444; −0.15 −6.578; 0.35 −2.973; 0.85 1.650; 1.35 −2.020; 1.85 −1.942; 2.35 −5.268; 2.85 −1.805; 3.35 −1.223; 3.85 −4.797; 4.35 −5.013; 4.85 −8.857; 5.35 −7.338; 5.85 −7.033; 6.35 −5.956; 6.85 0.603; 7.35 −1.462; 7.85 −2.529; 8.35 −4.645; 8.85 −2.277; 9.35 3.279; 9.85 4.272; 10.35 4.433; 10.85 4.460; 11.35 4.464; 11.85 4.465; 12.35 4.465; 12.85 4.466; 13.35 4.466; 13.85 4.466; 14.35 4.466; 14.85 4.465; 15.35 4.465; 15.85 4.465
```

The vacuum level, read 1.5 Å from the cell's edge, is 5.160 eV below the slab and 4.466 above it. It changes by 0.001 eV over the next 0.7 Å inward.

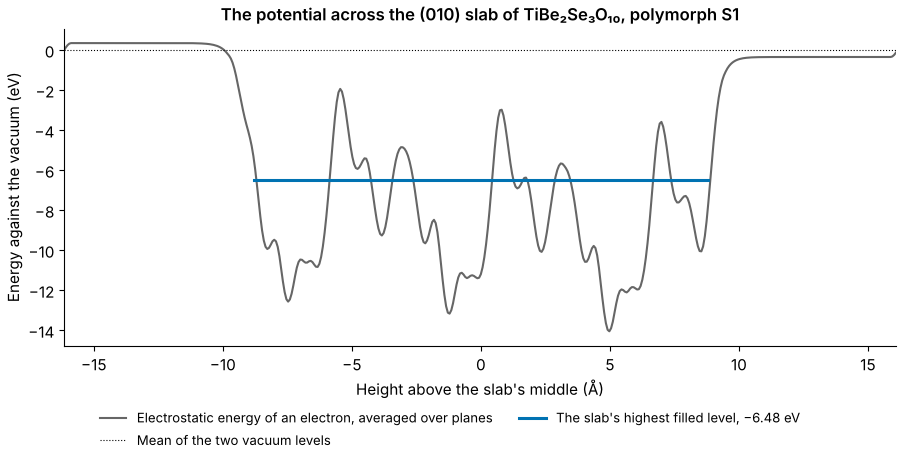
The potential across the (010) slab in r²SCAN+rVV10, with the slab's own highest filled level. The step at the cell's edge is the dipole correction.

VASP printed the potential at each atom's core, and the levels at the k-points of the slab's highest filled one and its lowest empty one:

```
 average (electrostatic) potential at core
       1 -38.9217       2 -38.6872       3 -39.7000       4 -39.5914       5 -40.4610
       6 -40.1736       7-124.0596       8-124.0106       9-124.2893      10-124.3452
      11-124.0984      12-124.6409      13-124.2743      14-123.5434      15-124.1710
      16-124.2946      17-124.9947      18-124.6292      19-124.8727      20-125.0067
      21-124.7717      22-125.3921      23-124.9380      24-124.3650      25-125.0474
      26-125.1842      27-125.9518      28-125.4968      29-125.6722      30-125.8203
      31-125.5236      32-126.0314      33-125.6464      34-124.9615      35-125.7795
      36-125.5776      37-110.0403      38-110.6908      39-111.4479      40 -65.2670
      41 -65.2746      42 -65.4585      43 -65.9097      44 -65.8354      45 -66.3079
      46 -66.8103      47 -66.6079      48 -66.8820

 k-point     1 :       0.0000    0.0000    0.0000
  band No.  band energies     occupation 
    139      -1.9733      2.00000
    140      -1.7654      2.00000
    141      -1.6691      2.00000
    142       0.8854      0.00000
    143       1.2657      0.00000
    144       1.4933      0.00000
```

The potential at each atom's core, in eV, is compared with that at the same site of the crystal. The atoms marked as inner give the shift between the two zeros, and the others show how far the face's influence reaches.

| Atom | Height (Å) | In the slab | In the crystal | Shift | Inner |
| --- | --- | --- | --- | --- | --- |
| Se 40 | −8.73 | −65.267 | −62.653 | −2.614 |  |
| O 7 | −8.39 | −124.060 | −121.811 | −2.249 |  |
| O 8 | −8.23 | −124.011 | −121.321 | −2.690 |  |
| O 9 | −7.59 | −124.289 | −121.431 | −2.858 |  |
| O 10 | −7.46 | −124.345 | −121.670 | −2.675 |  |
| Se 41 | −7.40 | −65.275 | −62.402 | −2.872 |  |
| Be 1 | −7.21 | −38.922 | −36.306 | −2.616 |  |
| O 11 | −6.55 | −124.098 | −121.324 | −2.775 |  |
| Ti 37 | −6.49 | −110.040 | −107.120 | −2.920 |  |
| O 13 | −6.08 | −124.274 | −121.441 | −2.833 |  |
| O 12 | −6.02 | −124.641 | −121.755 | −2.886 |  |
| O 14 | −4.95 | −123.543 | −120.728 | −2.816 |  |
| Se 42 | −4.44 | −65.459 | −62.518 | −2.940 |  |
| O 15 | −3.89 | −124.171 | −121.237 | −2.934 |  |
| Be 2 | −3.77 | −38.687 | −35.725 | −2.962 |  |
| O 16 | −3.59 | −124.295 | −121.315 | −2.980 |  |
| Se 43 | −2.58 | −65.910 | −62.653 | −3.257 | yes |
| O 17 | −2.30 | −124.995 | −121.811 | −3.184 | yes |
| O 18 | −2.02 | −124.629 | −121.321 | −3.308 | yes |
| O 19 | −1.31 | −124.873 | −121.431 | −3.442 | yes |
| O 20 | −1.26 | −125.007 | −121.670 | −3.337 | yes |
| Se 44 | −1.12 | −65.835 | −62.402 | −3.433 | yes |
| Be 3 | −1.04 | −39.700 | −36.306 | −3.394 | yes |
| O 21 | −0.36 | −124.772 | −121.324 | −3.448 | yes |
| Ti 38 | −0.23 | −110.691 | −107.120 | −3.571 | yes |
| O 22 | 0.15 | −125.392 | −121.755 | −3.637 | yes |
| O 23 | 0.22 | −124.938 | −121.441 | −3.497 | yes |
| O 24 | 1.28 | −124.365 | −120.728 | −3.637 | yes |
| Se 45 | 1.74 | −66.308 | −62.518 | −3.790 | yes |
| O 25 | 2.29 | −125.047 | −121.237 | −3.811 | yes |
| Be 4 | 2.46 | −39.591 | −35.725 | −3.866 | yes |
| O 26 | 2.58 | −125.184 | −121.315 | −3.870 | yes |
| Se 46 | 3.63 | −66.810 | −62.653 | −4.158 |  |
| O 27 | 3.93 | −125.952 | −121.811 | −4.141 |  |
| O 28 | 4.21 | −125.497 | −121.321 | −4.176 |  |
| O 29 | 4.88 | −125.672 | −121.431 | −4.241 |  |
| O 30 | 4.95 | −125.820 | −121.670 | −4.151 |  |
| Se 47 | 5.05 | −66.608 | −62.402 | −4.206 |  |
| Be 5 | 5.17 | −40.461 | −36.306 | −4.155 |  |
| O 31 | 5.83 | −125.524 | −121.324 | −4.200 |  |
| Ti 39 | 5.96 | −111.448 | −107.120 | −4.328 |  |
| O 32 | 6.38 | −126.031 | −121.755 | −4.276 |  |
| O 33 | 6.40 | −125.646 | −121.441 | −4.205 |  |
| O 34 | 7.47 | −124.962 | −120.728 | −4.234 |  |
| Se 48 | 7.97 | −66.882 | −62.518 | −4.364 |  |
| Be 6 | 8.36 | −40.174 | −35.725 | −4.449 |  |
| O 35 | 8.56 | −125.779 | −121.237 | −4.543 |  |
| O 36 | 8.76 | −125.578 | −121.315 | −4.263 |  |

The 16 inner atoms' mean shift is −3.530 eV, with a scatter of 0.048 about a slope that, if it went on, would drop 1.09 eV from the middle to a side.

No band edges are taken from this face, since its two sides differ, and its middle holds a field of about 0.1 V/Å, in a slab 18 Å thick. Its own highest filled level lies 6.83 and 6.13 eV under the vacuum below and above.

## The (111) face

The slab has 64 atoms in 4 repeats of the crystal, and as cut is 15.5 Å thick. No thicker one was run in DFT.

This is VASP's electrostatic energy of an electron, averaged over planes, on the slab's own zero. Each pair is a height above the slab's middle in Å and the energy in eV.

```
−14.58 5.673; −14.08 5.673; −13.58 5.673; −13.08 5.672; −12.58 5.672; −12.08 5.672; −11.58 5.672; −11.08 5.671; −10.58 5.670; −10.08 5.666; −9.58 5.646; −9.08 5.534; −8.58 4.890; −8.08 1.018; −7.58 −5.741; −7.08 −5.529; −6.58 −3.661; −6.08 −4.680; −5.58 −2.538; −5.08 −4.138; −4.58 −2.684; −4.08 −1.492; −3.58 −8.464; −3.08 −7.071; −2.58 −1.795; −2.08 −2.592; −1.58 −2.875; −1.08 −3.834; −0.58 −3.807; −0.08 −1.081; 0.42 −7.647; 0.92 −8.986; 1.42 −3.512; 1.92 −2.877; 2.42 −4.563; 2.92 −3.816; 3.42 −4.840; 3.92 −0.416; 4.42 −3.839; 4.92 −9.069; 5.42 −6.144; 5.92 −6.766; 6.42 −5.491; 6.92 −4.233; 7.42 −2.049; 7.92 −0.215; 8.42 3.577; 8.92 4.250; 9.42 4.355; 9.92 4.372; 10.42 4.375; 10.92 4.377; 11.42 4.378; 11.92 4.379; 12.42 4.380; 12.92 4.380; 13.42 4.381; 13.92 4.381; 14.42 4.381
```

The vacuum level, read 1.5 Å from the cell's edge, is 5.672 eV below the slab and 4.381 above it. It changes by 0.001 eV over the next 0.7 Å inward.

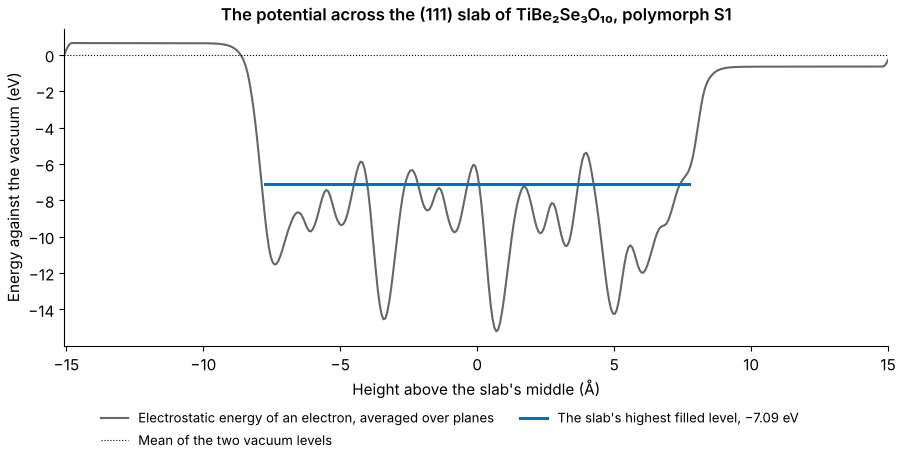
The potential across the (111) slab in r²SCAN+rVV10, with the slab's own highest filled level. The step at the cell's edge is the dipole correction.

VASP printed the potential at each atom's core, and the levels at the k-points of the slab's highest filled one and its lowest empty one:

```
 average (electrostatic) potential at core
       1 -39.5335       2 -39.2389       3 -40.0524       4 -39.8684       5 -40.7188
       6 -40.5092       7 -41.0614       8 -40.9939       9-125.2097      10-123.7631
      11-124.0359      12-124.9101      13-125.0291      14-124.3800      15-125.3493
      16-124.1408      17-125.0522      18-125.4552      19-124.9276      20-125.6181
      21-125.1682      22-125.0413      23-125.1938      24-125.1592      25-125.6812
      26-124.6958      27-125.5597      28-126.0146      29-125.6088      30-126.2593
      31-125.7785      32-125.6598      33-125.9095      34-125.8124      35-126.3617
      36-125.4208      37-126.2551      38-126.4679      39-126.0609      40-126.7963
      41-126.2989      42-126.0936      43-126.3586      44-126.3194      45-126.4282
      46-125.5730      47-126.1910      48-126.2899      49-110.1584      50-111.0575
      51-111.8396      52-112.0675      53 -65.4969      54 -65.9721      55 -66.2926
      56 -66.4193      57 -66.1088      58 -66.8123      59 -67.0159      60 -66.7302
      61 -67.3379      62 -67.5858      63 -67.2649      64 -67.3987

 k-point     3 :       0.0000    0.5000    0.0000
  band No.  band energies     occupation 
    186      -2.5255      2.00000
    187      -2.3708      2.00000
    188      -2.0663      2.00000
    189       0.3178      0.00000
    190       0.5077      0.00000
    191       0.6242      0.00000

 k-point     2 :       0.5000    0.0000    0.0000
  band No.  band energies     occupation 
    186      -2.4667      2.00000
    187      -2.4013      2.00000
    188      -2.1098      2.00000
    189       0.2988      0.00000
    190       0.5448      0.00000
    191       0.7687      0.00000
```

The potential at each atom's core, in eV, is compared with that at the same site of the crystal. The atoms marked as inner give the shift between the two zeros, and the others show how far the face's influence reaches.

| Atom | Height (Å) | In the slab | In the crystal | Shift | Inner |
| --- | --- | --- | --- | --- | --- |
| O 9 | −7.78 | −125.210 | −121.321 | −3.889 |  |
| Se 53 | −7.61 | −65.497 | −62.518 | −2.978 |  |
| O 12 | −7.54 | −124.910 | −121.324 | −3.586 |  |
| O 10 | −7.54 | −123.763 | −121.755 | −2.008 |  |
| O 11 | −7.34 | −124.036 | −121.315 | −2.721 |  |
| Be 1 | −7.13 | −39.533 | −36.306 | −3.227 |  |
| O 13 | −6.84 | −125.029 | −121.441 | −3.588 |  |
| Se 54 | −6.64 | −65.972 | −62.402 | −3.570 |  |
| Ti 49 | −6.16 | −110.158 | −107.120 | −3.038 |  |
| O 14 | −6.05 | −124.380 | −121.237 | −3.143 |  |
| O 15 | −5.84 | −125.349 | −121.670 | −3.680 |  |
| Se 55 | −5.10 | −66.293 | −62.653 | −3.640 |  |
| O 17 | −5.09 | −125.052 | −121.431 | −3.621 |  |
| O 16 | −5.01 | −124.141 | −120.728 | −3.413 |  |
| Be 2 | −4.82 | −39.239 | −35.725 | −3.514 |  |
| O 18 | −4.54 | −125.455 | −121.811 | −3.644 |  |
| O 19 | −3.60 | −124.928 | −121.321 | −3.607 |  |
| O 21 | −3.44 | −125.168 | −121.315 | −3.853 |  |
| Se 56 | −3.44 | −66.419 | −62.518 | −3.901 |  |
| Se 57 | −3.42 | −66.109 | −62.402 | −3.707 |  |
| O 20 | −3.39 | −125.618 | −121.755 | −3.863 |  |
| Be 3 | −3.29 | −40.052 | −36.306 | −3.746 |  |
| O 22 | −3.24 | −125.041 | −121.324 | −3.717 |  |
| O 23 | −2.66 | −125.194 | −121.441 | −3.753 | yes |
| Ti 50 | −2.01 | −111.058 | −107.120 | −3.937 | yes |
| O 24 | −1.84 | −125.159 | −121.237 | −3.923 | yes |
| O 25 | −1.82 | −125.681 | −121.670 | −4.011 | yes |
| Se 58 | −1.00 | −66.812 | −62.653 | −4.160 | yes |
| O 26 | −0.97 | −124.696 | −120.728 | −3.968 | yes |
| O 27 | −0.92 | −125.560 | −121.431 | −4.129 | yes |
| Be 4 | −0.67 | −39.868 | −35.725 | −4.143 | yes |
| O 28 | −0.48 | −126.015 | −121.811 | −4.204 | yes |
| O 29 | 0.48 | −125.609 | −121.321 | −4.288 | yes |
| Se 59 | 0.67 | −67.016 | −62.518 | −4.498 | yes |
| O 30 | 0.70 | −126.259 | −121.755 | −4.504 | yes |
| O 31 | 0.70 | −125.778 | −121.315 | −4.464 | yes |
| Se 60 | 0.76 | −66.730 | −62.402 | −4.328 | yes |
| Be 5 | 0.80 | −40.719 | −36.306 | −4.413 | yes |
| O 32 | 0.85 | −125.660 | −121.324 | −4.336 | yes |
| O 33 | 1.44 | −125.909 | −121.441 | −4.468 | yes |
| Ti 51 | 2.09 | −111.840 | −107.120 | −4.719 | yes |
| O 34 | 2.26 | −125.812 | −121.237 | −4.576 | yes |
| O 35 | 2.28 | −126.362 | −121.670 | −4.692 | yes |
| Se 61 | 2.95 | −67.338 | −62.653 | −4.685 |  |
| O 36 | 3.13 | −125.421 | −120.728 | −4.693 |  |
| O 37 | 3.22 | −126.255 | −121.431 | −4.824 |  |
| Be 6 | 3.40 | −40.509 | −35.725 | −4.784 |  |
| O 38 | 3.53 | −126.468 | −121.811 | −4.657 |  |
| O 39 | 4.45 | −126.061 | −121.321 | −4.740 |  |
| Se 63 | 4.80 | −67.265 | −62.402 | −4.863 |  |
| O 41 | 4.86 | −126.299 | −121.315 | −4.984 |  |
| Be 7 | 4.87 | −41.061 | −36.306 | −4.755 |  |
| O 42 | 4.99 | −126.094 | −121.324 | −4.770 |  |
| O 40 | 5.11 | −126.796 | −121.755 | −5.041 |  |
| Se 62 | 5.34 | −67.586 | −62.518 | −5.067 |  |
| O 43 | 5.81 | −126.359 | −121.441 | −4.917 |  |
| O 45 | 6.20 | −126.428 | −121.670 | −4.758 |  |
| Ti 52 | 6.32 | −112.067 | −107.120 | −4.947 |  |
| Se 64 | 6.48 | −67.399 | −62.653 | −4.746 |  |
| O 44 | 6.99 | −126.319 | −121.237 | −5.083 |  |
| O 47 | 7.15 | −126.191 | −121.431 | −4.760 |  |
| Be 8 | 7.64 | −40.994 | −35.725 | −5.269 |  |
| O 46 | 7.67 | −125.573 | −120.728 | −4.845 |  |
| O 48 | 7.82 | −126.290 | −121.811 | −4.479 |  |

The 20 inner atoms' mean shift is −4.276 eV, with a scatter of 0.069 about a slope that, if it went on, would drop 1.36 eV from the middle to a side.

No band edges are taken from this face, since its two sides differ, and its middle holds a field of about 0.2 V/Å, in a slab 15 Å thick. Its own highest filled level lies 7.74 and 6.45 eV under the vacuum below and above.

## The (011) face

The slab has 48 atoms in 3 repeats of the crystal, and as cut is 17.5 Å thick. No thicker one was run in DFT.

This is VASP's electrostatic energy of an electron, averaged over planes, on the slab's own zero. Each pair is a height above the slab's middle in Å and the energy in eV.

```
−15.60 2.054; −15.10 2.054; −14.60 2.054; −14.10 2.054; −13.60 2.053; −13.10 2.053; −12.60 2.053; −12.10 2.053; −11.60 2.052; −11.10 2.050; −10.60 2.041; −10.10 1.989; −9.60 1.702; −9.10 0.033; −8.60 −5.028; −8.10 −7.766; −7.60 −8.368; −7.10 −9.056; −6.60 −10.446; −6.10 −7.756; −5.60 −1.735; −5.10 −3.984; −4.60 −3.341; −4.10 −4.236; −3.60 −3.788; −3.10 −4.994; −2.60 −5.198; −2.10 −7.087; −1.60 −7.039; −1.10 −8.697; −0.60 −8.277; −0.10 −2.003; 0.40 0.732; 0.90 −2.711; 1.40 −2.127; 1.90 −2.003; 2.40 −0.719; 2.90 −2.891; 3.40 −1.911; 3.90 −5.535; 4.40 −5.498; 4.90 −6.557; 5.40 −6.232; 5.90 0.779; 6.40 2.451; 6.90 −0.622; 7.40 0.393; 7.90 −0.532; 8.40 1.648; 8.90 4.597; 9.40 5.475; 9.90 7.622; 10.40 7.926; 10.90 7.968; 11.40 7.974; 11.90 7.975; 12.40 7.975; 12.90 7.975; 13.40 7.975; 13.90 7.974; 14.40 7.974; 14.90 7.974; 15.40 7.974
```

The vacuum level, read 1.5 Å from the cell's edge, is 2.054 eV below the slab and 7.974 above it. It changes by 0.001 eV over the next 0.7 Å inward.

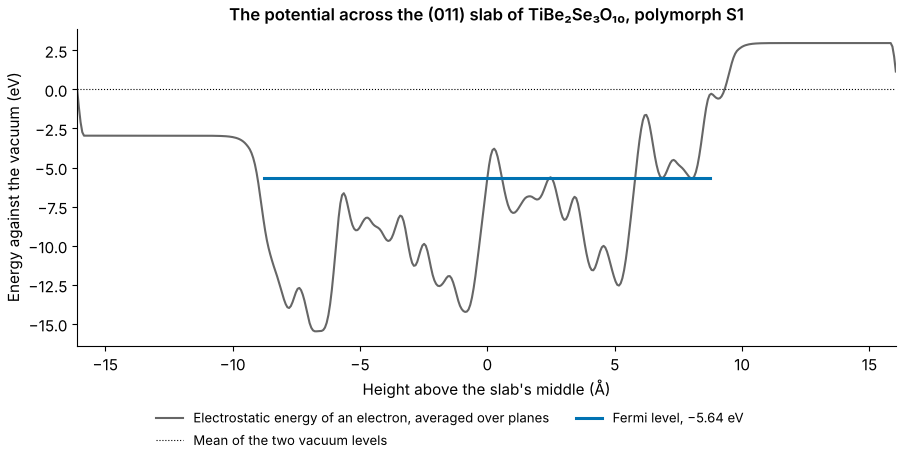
The potential across the (011) slab in r²SCAN+rVV10, with its Fermi level. The step at the cell's edge is the dipole correction.

At each point of the relaxation the driver returned the mean vacuum level and the held cores' mean potential, in eV.

| Point | Vacuum | Cores | Difference |
| --- | --- | --- | --- |
| 1 | 5.007 | −105.540 | 110.547 |
| 2 | 5.014 | −105.516 | 110.530 |

```
 E-fermi :  -0.6266     XC(G=0):  -5.6760     alpha+bet : -5.2804
```

The slab's Fermi level is −0.627 eV, so its work function is 2.68 and 8.60 eV below and above. The crystal has a gap and this slab has none, so the face's own states hold the Fermi level, and it gives no band edges.

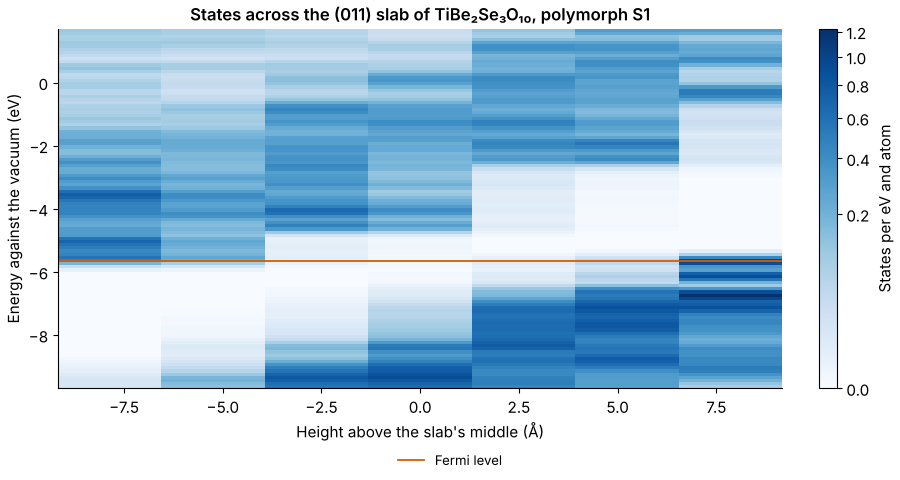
The density of states in slices across the (011) slab in r²SCAN+rVV10, counting only what lies within the atoms' spheres, with each atom shared between its two nearest slices. It comes from a 3×2×1 mesh with each level broadened by a Gaussian of 0.1 eV, so edges are blurred and a wide band can show false dips. The colour scale is stretched at its low end, so that faint states show.

## Limits

The faces are clean and in vacuum. Water, adsorbates or another termination add dipoles, which would move these levels. Spin–orbit coupling is left out, and would move an edge that lies on a heavy element. (010) gives no band edges, since its two sides differ, and its middle holds a field of about 0.1 V/Å, in a slab 18 Å thick. (111) gives no band edges, since its two sides differ, and its middle holds a field of about 0.2 V/Å, in a slab 15 Å thick. (011) gives no band edges, since its slab has no gap, so the face's own states set the potential inside it.
